# Work function: MgGa2Ge20, polymorph F1

The slabs' levels are VASP's, in r²SCAN+rVV10.

MgGa2Ge20 is treated as an alloy, with no charges.

## Set-up

The slabs are cut from F1-1, the ordering of polymorph F1 that stands for the most weight at 300 K, 98%. The slabs are those of the surface energies, with the same indices.

As it is calculated here, without spin or U, the crystal is a metal, so it has a work function and no band edges. That is the energy from the Fermi level to the vacuum just outside a face.

## The (1 0 10) face

The slab has 69 atoms in 3 repeats of the crystal, and as cut is 9.7 Å thick. No thicker one was run in DFT.

This is VASP's electrostatic energy of an electron, averaged over planes, on the slab's own zero. Each pair is a height above the slab's middle in Å and the energy in eV.

```
−11.51 2.994; −11.01 2.995; −10.51 2.996; −10.01 2.997; −9.51 2.998; −9.01 2.999; −8.51 2.999; −8.01 3.000; −7.51 2.996; −7.01 2.980; −6.51 2.917; −6.01 2.694; −5.51 1.936; −5.01 0.609; −4.51 −0.908; −4.01 −2.195; −3.51 −3.085; −3.01 −5.668; −2.51 −6.277; −2.01 −5.225; −1.51 −3.524; −1.01 −2.641; −0.51 −2.760; −0.01 −4.290; 0.49 −5.935; 0.99 −6.193; 1.49 −4.353; 1.99 −2.542; 2.49 −2.576; 2.99 −3.917; 3.49 −6.402; 3.99 −6.017; 4.49 −4.520; 4.99 −0.645; 5.49 1.203; 5.99 2.550; 6.49 3.002; 6.99 3.125; 7.49 3.157; 7.99 3.166; 8.49 3.168; 8.99 3.169; 9.49 3.170; 9.99 3.170; 10.49 3.171; 10.99 3.171; 11.49 3.172
```

The vacuum level, read 1.5 Å from the cell's edge, is 2.996 eV below the slab and 3.171 above it. It changes by 0.001 eV over the next 0.7 Å inward.

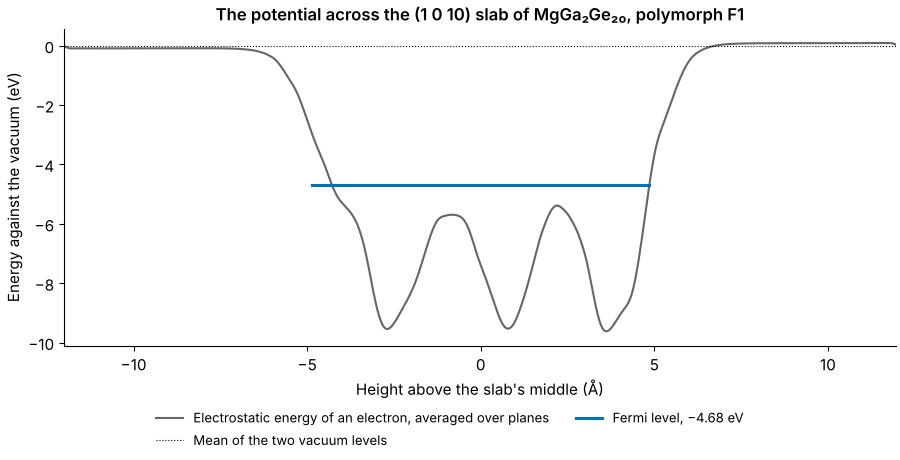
The potential across the (1 0 10) slab in r²SCAN+rVV10, with its Fermi level.

At each point of the relaxation the driver returned the mean vacuum level and the Fermi level, in eV.

| Point | Vacuum | Fermi level | Difference |
| --- | --- | --- | --- |
| 1 | 3.078 | −1.592 | 4.670 |
| 2 | 3.083 | −1.594 | 4.677 |

```
 E-fermi :  -1.5940     XC(G=0):  -5.0457     alpha+bet : -3.5798
```

The slab's Fermi level is −1.594 eV, so its work function is 4.59 and 4.76 eV below and above.

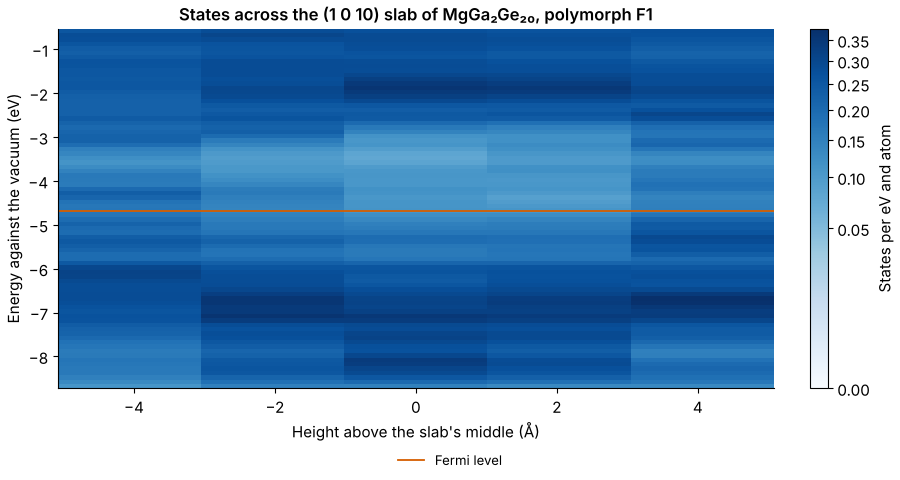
The density of states in slices across the (1 0 10) slab in r²SCAN+rVV10, counting only what lies within the atoms' spheres, with each atom shared between its two nearest slices. It comes from a 8×1×1 mesh with each level broadened by a Gaussian of 0.1 eV, so edges are blurred and a wide band can show false dips. The colour scale is stretched at its low end, so that faint states show.

## The (1 0 13) face

The slab has 69 atoms in 3 repeats of the crystal, and as cut is 9.7 Å thick. No thicker one was run in DFT.

This is VASP's electrostatic energy of an electron, averaged over planes, on the slab's own zero. Each pair is a height above the slab's middle in Å and the energy in eV.

```
−11.49 2.935; −10.99 2.936; −10.49 2.937; −9.99 2.937; −9.49 2.938; −8.99 2.939; −8.49 2.940; −7.99 2.941; −7.49 2.939; −6.99 2.930; −6.49 2.894; −5.99 2.758; −5.49 2.257; −4.99 0.810; −4.49 −1.523; −3.99 −4.694; −3.49 −6.487; −2.99 −6.170; −2.49 −4.679; −1.99 −2.606; −1.49 −2.266; −0.99 −4.405; −0.49 −6.076; 0.01 −5.900; 0.51 −5.208; 1.01 −3.537; 1.51 −2.051; 2.01 −3.552; 2.51 −5.514; 3.01 −6.624; 3.51 −5.806; 4.01 −3.130; 4.51 −0.931; 5.01 1.186; 5.51 2.423; 6.01 2.898; 6.51 3.020; 7.01 3.053; 7.51 3.061; 8.01 3.064; 8.51 3.066; 9.01 3.067; 9.51 3.067; 10.01 3.068; 10.51 3.069; 11.01 3.069; 11.51 3.070
```

The vacuum level, read 1.5 Å from the cell's edge, is 2.937 eV below the slab and 3.069 above it. It changes by 0.001 eV over the next 0.7 Å inward.

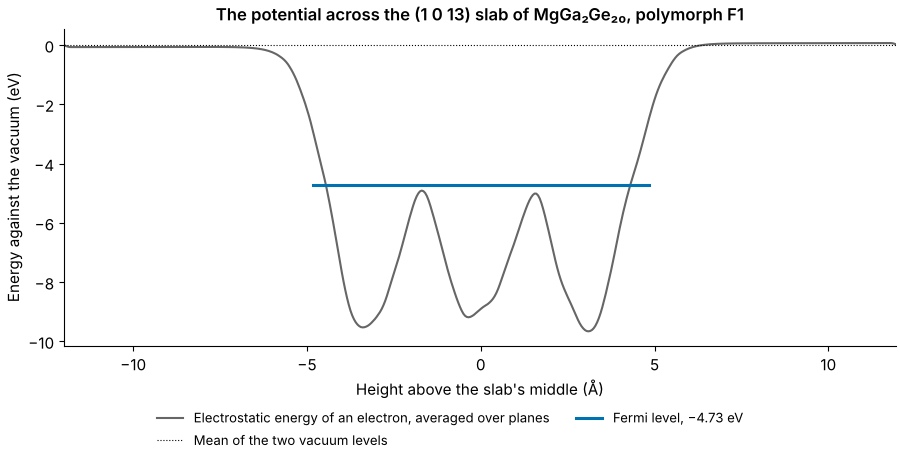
The potential across the (1 0 13) slab in r²SCAN+rVV10, with its Fermi level.

At each point of the relaxation the driver returned the mean vacuum level and the Fermi level, in eV.

| Point | Vacuum | Fermi level | Difference |
| --- | --- | --- | --- |
| 1 | 3.003 | −1.764 | 4.767 |
| 2 | 3.003 | −1.725 | 4.728 |

```
 E-fermi :  -1.7254     XC(G=0):  -4.9152     alpha+bet : -3.4707
```

The slab's Fermi level is −1.725 eV, so its work function is 4.66 and 4.79 eV below and above.

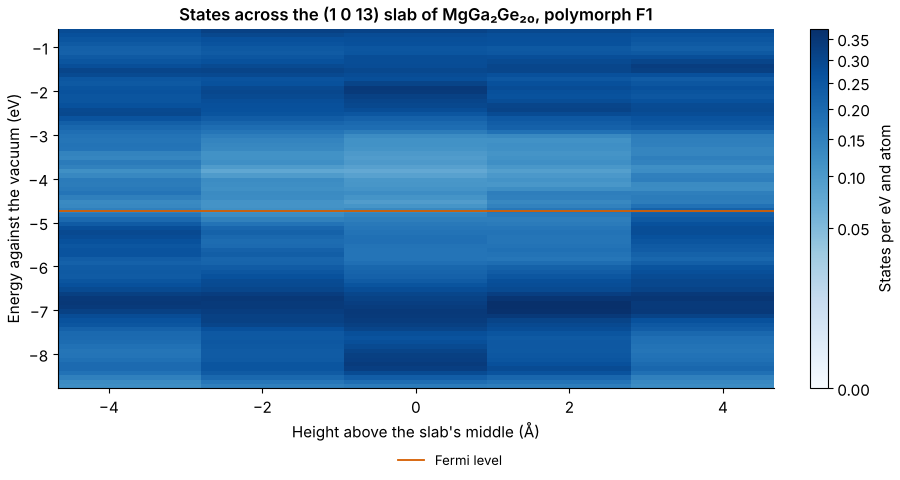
The density of states in slices across the (1 0 13) slab in r²SCAN+rVV10, counting only what lies within the atoms' spheres, with each atom shared between its two nearest slices. It comes from a 8×1×1 mesh with each level broadened by a Gaussian of 0.1 eV, so edges are blurred and a wide band can show false dips. The colour scale is stretched at its low end, so that faint states show.

To test the mesh, the starting geometry of (1 0 13) is run on 8×1×1 and on 11×2×1. The Fermi level and the planar averages, on each in turn:

```
 E-fermi :  -1.7638     XC(G=0):  -4.9306     alpha+bet : -3.4707

−10.49 2.927; −8.99 2.930; −7.49 2.930; −5.99 2.741; −4.49 −1.641; −2.99 −5.980; −1.49 −2.256; 0.01 −5.918; 1.51 −2.086; 3.01 −6.543; 4.51 −0.966; 6.01 2.891; 7.51 3.069; 9.01 3.076; 10.51 3.079

 E-fermi :  -1.7731     XC(G=0):  -4.9238     alpha+bet : -3.4707

−10.49 2.936; −8.99 2.939; −7.49 2.937; −5.99 2.745; −4.49 −1.641; −2.99 −5.981; −1.49 −2.260; 0.01 −5.922; 1.51 −2.088; 3.01 −6.546; 4.51 −0.969; 6.01 2.890; 7.51 3.066; 9.01 3.071; 10.51 3.073
```

The work function is 3.003 − (−1.764) = 4.767 eV on the first, and 3.005 − (−1.773) = 4.778 on the second.

## Result and limits

In r²SCAN+rVV10 the work function is 4.59 and 4.76 eV on the two sides of (1 0 10) and 4.66 and 4.79 eV on the two sides of (1 0 13). On (1 0 13) a finer mesh changes it by 0.01 eV. Where a face was relaxed in DFT, its error bar adds that to its last step's change in quadrature, and leaves out the slab's thickness and the functional. The faces are clean and in vacuum. Water, adsorbates or another termination add dipoles, which would move these levels. Spin–orbit coupling is left out.

Further known sources of error: the slab's atoms that were held still.
